# Molecular dynamics: survival, melting and thermal motion: SrNb5Pt3, polymorph F1 (part 2 of 2)

Calculated in a learned interatomic potential, except where DFT or a functional is named.

SrNb5Pt3 is treated as an alloy, with no charges.

## Thermal motion

The mean squared displacement of Nb, in Å²:

| Time (ps) | 300 K | 700 K | 1100 K | 1475 K | 1875 K |
| --- | --- | --- | --- | --- | --- |
| 0.05 | 0.017 | 0.039 | 0.061 | 0.082 | 0.109 |
| 0.10 | 0.032 | 0.079 | 0.127 | 0.182 | 0.253 |
| 0.15 | 0.026 | 0.068 | 0.118 | 0.183 | 0.277 |
| 0.26 | 0.032 | 0.077 | 0.132 | 0.196 | 0.296 |
| 0.46 | 0.026 | 0.065 | 0.119 | 0.192 | 0.311 |
| 0.77 | 0.026 | 0.064 | 0.111 | 0.168 | 0.266 |
| 1.33 | 0.029 | 0.068 | 0.120 | 0.179 | 0.268 |
| 2.29 | 0.027 | 0.069 | 0.116 | 0.175 | 0.261 |
| 3.98 | 0.026 | 0.066 | 0.118 | 0.178 | 0.273 |
| 6.02 | 0.025 | 0.065 | 0.121 | 0.176 | 0.269 |
| 8.01 | 0.026 | 0.067 | 0.119 | 0.175 | 0.267 |
| 10.00 | 0.027 | 0.066 | 0.117 | 0.178 | 0.264 |
| 11.98 | 0.026 | 0.066 | 0.115 | 0.179 | 0.277 |
| 13.97 | 0.027 | 0.069 | 0.120 | 0.178 | 0.269 |
| 16.01 | 0.027 | 0.068 | 0.113 | 0.179 | 0.272 |

The mean squared displacement of Pt, in Å²:

| Time (ps) | 300 K | 700 K | 1100 K | 1475 K | 1875 K |
| --- | --- | --- | --- | --- | --- |
| 0.05 | 0.009 | 0.022 | 0.034 | 0.046 | 0.059 |
| 0.10 | 0.030 | 0.072 | 0.112 | 0.150 | 0.194 |
| 0.15 | 0.050 | 0.121 | 0.191 | 0.259 | 0.338 |
| 0.26 | 0.063 | 0.156 | 0.259 | 0.368 | 0.503 |
| 0.46 | 0.037 | 0.090 | 0.166 | 0.257 | 0.395 |
| 0.77 | 0.037 | 0.094 | 0.167 | 0.243 | 0.362 |
| 1.33 | 0.044 | 0.107 | 0.188 | 0.269 | 0.375 |
| 2.29 | 0.042 | 0.108 | 0.187 | 0.259 | 0.370 |
| 3.98 | 0.040 | 0.104 | 0.187 | 0.262 | 0.375 |
| 6.02 | 0.037 | 0.104 | 0.191 | 0.269 | 0.368 |
| 8.01 | 0.039 | 0.104 | 0.191 | 0.268 | 0.361 |
| 10.00 | 0.040 | 0.107 | 0.184 | 0.261 | 0.368 |
| 11.98 | 0.038 | 0.102 | 0.186 | 0.269 | 0.384 |
| 13.97 | 0.041 | 0.103 | 0.195 | 0.257 | 0.374 |
| 16.01 | 0.041 | 0.108 | 0.199 | 0.264 | 0.385 |

U is the variance of an atom's position along one direction, for the atoms that kept to one site, with their mean position over each picosecond within 1 Å of it, and B = 8π²U is the thermal factor that diffraction would measure. Their errors are from the scatter among copies of one site, and from how far the run was off its temperature, and are doubled, since the copies don't move independently. The counts and the furthest move compare an atom's mean position in the last picosecond with that in the first, so they leave out vibration and fast turning. D is a sixth of the slope of the mean squared displacement, between a tenth and four tenths of the run. It is resolved if it's over three times its error, from resampling the atoms, and ten atoms went beyond 2 Å, or if it's over twice its error and five went beyond 6 Å. The element then diffuses if two went beyond 6 Å, and otherwise D is an upper limit. Short of that, it changes place if any atom went beyond 2 Å, and strays if over a quarter of its atoms didn't keep to one site. Otherwise it vibrates, off its site if half its atoms ended over 0.5 Å from any.

| T (K) | Element | Atoms | Kept one site | Median from a site (Å) | U (Å²) | B (Å²) | Over 2 Å | Over 6 Å | Furthest (Å) | D (cm²/s) | Verdict |
| --- | --- | --- | --- | --- | --- | --- | --- | --- | --- | --- | --- |
| 300 | Sr | 24 | 24 | 0.02 | 0.0084 ± 0.0002 | 0.66 ± 0.02 | 0 | 0 | 0.1 | not resolved | vibrates |
| 300 | Nb | 120 | 120 | 0.01 | 0.0044 ± 0.0001 | 0.34 ± 0.01 | 0 | 0 | 0.1 | not resolved | vibrates |
| 300 | Pt | 72 | 72 | 0.02 | 0.0067 ± 0.0002 | 0.53 ± 0.01 | 0 | 0 | 0.1 | not resolved | vibrates |
| 700 | Sr | 24 | 24 | 0.04 | 0.0193 ± 0.0006 | 1.52 ± 0.05 | 0 | 0 | 0.1 | not resolved | vibrates |
| 700 | Nb | 120 | 120 | 0.02 | 0.0111 ± 0.0003 | 0.88 ± 0.02 | 0 | 0 | 0.1 | not resolved | vibrates |
| 700 | Pt | 72 | 72 | 0.04 | 0.0175 ± 0.0006 | 1.39 ± 0.04 | 0 | 0 | 0.1 | not resolved | vibrates |
| 1100 | Sr | 24 | 24 | 0.06 | 0.0321 ± 0.0006 | 2.53 ± 0.04 | 0 | 0 | 0.2 | not resolved | vibrates |
| 1100 | Nb | 120 | 120 | 0.04 | 0.0195 ± 0.0002 | 1.54 ± 0.02 | 0 | 0 | 0.2 | not resolved | vibrates |
| 1100 | Pt | 72 | 72 | 0.05 | 0.0308 ± 0.0005 | 2.43 ± 0.04 | 0 | 0 | 0.2 | not resolved | vibrates |
| 1475 | Sr | 24 | 24 | 0.08 | 0.0464 ± 0.0012 | 3.67 ± 0.09 | 0 | 0 | 0.2 | not resolved | vibrates |
| 1475 | Nb | 120 | 120 | 0.08 | 0.0294 ± 0.0005 | 2.32 ± 0.04 | 0 | 0 | 0.2 | not resolved | vibrates |
| 1475 | Pt | 72 | 72 | 0.14 | 0.0436 ± 0.0008 | 3.45 ± 0.06 | 0 | 0 | 0.3 | not resolved | vibrates |
| 1875 | Sr | 24 | 24 | 0.09 | 0.0666 ± 0.0027 | 5.26 ± 0.21 | 0 | 0 | 0.2 | not resolved | vibrates |
| 1875 | Nb | 120 | 120 | 0.09 | 0.0450 ± 0.0014 | 3.55 ± 0.11 | 0 | 0 | 0.4 | not resolved | vibrates |
| 1875 | Pt | 72 | 72 | 0.18 | 0.0617 ± 0.0020 | 4.87 ± 0.16 | 0 | 0 | 0.4 | not resolved | vibrates |

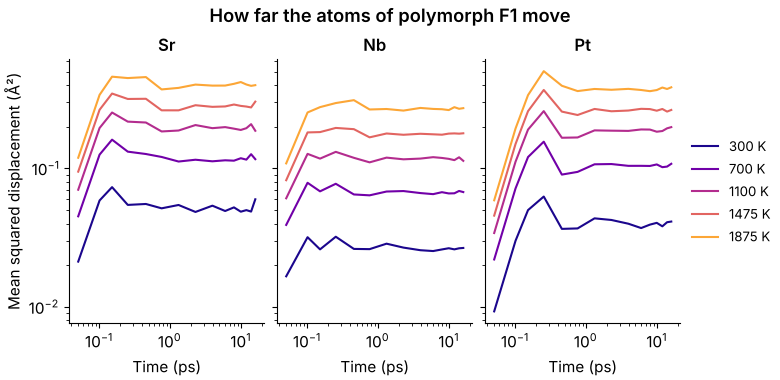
Each element's mean squared displacement against time in polymorph F1, with no defects put in. A level line is bounded motion, such as vibration or a group's turning, and one that keeps rising is hopping, diffusion or the sliding of layers or chains.

## Radial distributions

g(r) is the density of one element's atoms at a distance r from another's, over their mean density. It was gathered in the mean cell in steps of 0.05 Å, and is printed in steps of 0.1 Å from the first that isn't empty.

At 300 K:

| r (Å) | Sr–Sr | Sr–Nb | Sr–Pt | Nb–Nb | Nb–Pt | Pt–Pt |
| --- | --- | --- | --- | --- | --- | --- |
| 2.45 | 0 | 0 | 0 | 0 | 0.01 | 0 |
| 2.55 | 0 | 0 | 0 | 0.01 | 0.54 | 0 |
| 2.65 | 0 | 0 | 0 | 0.54 | 4.37 | 0 |
| 2.75 | 0 | 0 | 0 | 4.49 | 6.91 | 0.11 |
| 2.85 | 0.03 | 0 | 0 | 6.92 | 4.51 | 0.64 |
| 2.95 | 0.41 | 0 | 0.13 | 3.73 | 1.94 | 1.29 |
| 3.05 | 2.97 | 0 | 1.48 | 1.84 | 1.20 | 2.27 |
| 3.15 | 9.82 | 0 | 6.21 | 1.69 | 1.62 | 2.87 |
| 3.25 | 14.86 | 0 | 10.79 | 2.64 | 1.40 | 2.61 |
| 3.35 | 13.33 | 0.01 | 9.23 | 3.47 | 0.42 | 2.11 |
| 3.45 | 6.05 | 0.10 | 4.07 | 1.74 | 0.05 | 1.31 |
| 3.55 | 2.00 | 0.47 | 0.96 | 0.29 | 0.01 | 0.72 |
| 3.65 | 0.22 | 1.00 | 0.15 | 0.02 | 0 | 0.49 |
| 3.75 | 0.02 | 1.15 | 0.03 | 0 | 0 | 0.50 |
| 3.85 | 0 | 0.77 | 0 | 0 | 0 | 0.38 |
| 3.95 | 0 | 0.30 | 0 | 0 | 0 | 0.11 |
| 4.05 | 0 | 0.05 | 0 | 0.01 | 0 | 0.01 |
| 4.15 | 0 | 0 | 0 | 0.03 | 0 | 0.05 |
| 4.25 | 0.09 | 0 | 0 | 0.12 | 0.09 | 0.25 |
| 4.35 | 0.81 | 0 | 0 | 0.32 | 0.55 | 0.90 |
| 4.45 | 2.61 | 0 | 0 | 1.00 | 1.38 | 1.81 |
| 4.55 | 5.57 | 0.02 | 0 | 2.53 | 1.48 | 2.61 |
| 4.65 | 7.38 | 0.18 | 0 | 3.32 | 0.98 | 2.82 |
| 4.75 | 5.39 | 0.69 | 0 | 1.84 | 0.77 | 1.89 |
| 4.85 | 2.32 | 1.66 | 0 | 0.36 | 0.55 | 0.74 |
| 4.95 | 0.58 | 2.49 | 0 | 0.03 | 0.30 | 0.21 |
| 5.05 | 0.06 | 2.14 | 0 | 0.06 | 0.64 | 0.24 |
| 5.15 | 0.01 | 1.09 | 0.01 | 0.54 | 1.77 | 0.68 |
| 5.25 | 0 | 0.33 | 0.10 | 1.61 | 2.90 | 0.71 |
| 5.35 | 0 | 0.05 | 0.62 | 2.56 | 2.87 | 0.55 |
| 5.45 | 0 | 0 | 2.03 | 3.25 | 2.33 | 0.89 |
| 5.55 | 0 | 0.01 | 4.03 | 3.64 | 1.88 | 1.81 |
| 5.65 | 0 | 0.20 | 5.44 | 2.73 | 1.35 | 2.30 |
| 5.75 | 0 | 1.05 | 5.26 | 1.08 | 0.87 | 1.56 |
| 5.85 | 0 | 2.66 | 3.86 | 0.18 | 0.42 | 0.65 |
| 5.95 | 0 | 3.47 | 2.23 | 0.01 | 0.10 | 0.19 |

At 700 K:

| r (Å) | Sr–Sr | Sr–Nb | Sr–Pt | Nb–Nb | Nb–Pt | Pt–Pt |
| --- | --- | --- | --- | --- | --- | --- |
| 2.45 | 0 | 0 | 0 | 0 | 0.16 | 0 |
| 2.55 | 0 | 0 | 0 | 0.18 | 1.41 | 0 |
| 2.65 | 0 | 0 | 0 | 1.33 | 4.00 | 0.03 |
| 2.75 | 0 | 0 | 0.01 | 3.85 | 5.29 | 0.26 |
| 2.85 | 0.08 | 0 | 0.19 | 5.22 | 4.36 | 0.80 |
| 2.95 | 1.21 | 0 | 1.00 | 4.07 | 2.65 | 1.40 |
| 3.05 | 3.71 | 0 | 3.01 | 2.56 | 1.75 | 2.11 |
| 3.15 | 8.19 | 0 | 6.11 | 2.14 | 1.47 | 2.25 |
| 3.25 | 11.11 | 0.01 | 7.48 | 2.54 | 1.09 | 2.25 |
| 3.35 | 11.80 | 0.11 | 6.88 | 2.58 | 0.61 | 1.83 |
| 3.45 | 8.02 | 0.25 | 4.80 | 1.83 | 0.23 | 1.50 |
| 3.55 | 3.94 | 0.61 | 2.37 | 0.82 | 0.06 | 1.02 |
| 3.65 | 1.30 | 0.79 | 0.97 | 0.26 | 0.01 | 0.80 |
| 3.75 | 0.18 | 0.93 | 0.37 | 0.06 | 0 | 0.52 |
| 3.85 | 0.08 | 0.63 | 0.08 | 0.02 | 0 | 0.35 |
| 3.95 | 0.01 | 0.37 | 0.01 | 0.01 | 0 | 0.22 |
| 4.05 | 0.06 | 0.15 | 0 | 0.02 | 0.01 | 0.11 |
| 4.15 | 0.21 | 0.06 | 0 | 0.06 | 0.06 | 0.16 |
| 4.25 | 0.59 | 0.02 | 0 | 0.16 | 0.21 | 0.51 |
| 4.35 | 1.41 | 0.01 | 0 | 0.48 | 0.59 | 1.00 |
| 4.45 | 2.95 | 0.04 | 0 | 1.14 | 1.01 | 1.59 |
| 4.55 | 3.89 | 0.13 | 0 | 2.00 | 1.27 | 2.14 |
| 4.65 | 5.07 | 0.39 | 0 | 2.42 | 1.10 | 2.16 |
| 4.75 | 4.34 | 0.90 | 0 | 1.93 | 0.82 | 1.68 |
| 4.85 | 3.11 | 1.44 | 0 | 0.99 | 0.63 | 1.16 |
| 4.95 | 1.80 | 1.86 | 0.01 | 0.36 | 0.60 | 0.71 |
| 5.05 | 0.93 | 1.73 | 0.03 | 0.25 | 0.89 | 0.54 |
| 5.15 | 0.32 | 1.25 | 0.11 | 0.65 | 1.53 | 0.61 |
| 5.25 | 0.09 | 0.64 | 0.34 | 1.45 | 2.24 | 0.70 |
| 5.35 | 0.02 | 0.24 | 1.03 | 2.24 | 2.54 | 0.78 |
| 5.45 | 0.02 | 0.11 | 2.06 | 2.91 | 2.32 | 1.06 |
| 5.55 | 0 | 0.20 | 3.27 | 3.10 | 1.96 | 1.46 |
| 5.65 | 0 | 0.57 | 4.30 | 2.58 | 1.52 | 1.69 |
| 5.75 | 0 | 1.29 | 4.34 | 1.60 | 1.03 | 1.44 |
| 5.85 | 0 | 2.13 | 3.76 | 0.69 | 0.60 | 0.89 |
| 5.95 | 0.02 | 2.41 | 2.70 | 0.21 | 0.29 | 0.48 |

At 1100 K:

| r (Å) | Sr–Sr | Sr–Nb | Sr–Pt | Nb–Nb | Nb–Pt | Pt–Pt |
| --- | --- | --- | --- | --- | --- | --- |
| 2.35 | 0 | 0 | 0 | 0 | 0.05 | 0 |
| 2.45 | 0 | 0 | 0 | 0.05 | 0.46 | 0.01 |
| 2.55 | 0 | 0 | 0 | 0.47 | 1.81 | 0.02 |
| 2.65 | 0.03 | 0 | 0.01 | 1.69 | 3.62 | 0.12 |
| 2.75 | 0.09 | 0 | 0.15 | 3.43 | 4.59 | 0.37 |
| 2.85 | 0.46 | 0 | 0.56 | 4.41 | 3.94 | 0.93 |
| 2.95 | 1.60 | 0 | 1.67 | 3.88 | 2.84 | 1.41 |
| 3.05 | 4.06 | 0 | 3.48 | 2.85 | 2.15 | 1.93 |
| 3.15 | 8.01 | 0.01 | 5.27 | 2.50 | 1.48 | 1.95 |
| 3.25 | 9.44 | 0.06 | 5.98 | 2.53 | 1.05 | 1.98 |
| 3.35 | 10.16 | 0.16 | 6.10 | 2.40 | 0.63 | 1.76 |
| 3.45 | 7.64 | 0.33 | 4.42 | 1.67 | 0.34 | 1.49 |
| 3.55 | 4.48 | 0.56 | 2.85 | 0.99 | 0.16 | 1.25 |
| 3.65 | 2.05 | 0.68 | 1.61 | 0.47 | 0.07 | 0.92 |
| 3.75 | 1.05 | 0.75 | 0.78 | 0.17 | 0.02 | 0.57 |
| 3.85 | 0.44 | 0.60 | 0.34 | 0.05 | 0.01 | 0.41 |
| 3.95 | 0.19 | 0.39 | 0.12 | 0.03 | 0.01 | 0.26 |
| 4.05 | 0.14 | 0.22 | 0.05 | 0.04 | 0.02 | 0.22 |
| 4.15 | 0.54 | 0.10 | 0.02 | 0.09 | 0.10 | 0.34 |
| 4.25 | 0.89 | 0.07 | 0 | 0.23 | 0.27 | 0.69 |
| 4.35 | 1.60 | 0.08 | 0 | 0.60 | 0.55 | 1.01 |
| 4.45 | 2.72 | 0.11 | 0 | 1.13 | 0.85 | 1.41 |
| 4.55 | 3.47 | 0.27 | 0 | 1.72 | 1.12 | 1.76 |
| 4.65 | 3.99 | 0.51 | 0 | 2.02 | 1.07 | 1.75 |
| 4.75 | 3.67 | 0.84 | 0 | 1.77 | 0.89 | 1.64 |
| 4.85 | 3.00 | 1.25 | 0.01 | 1.17 | 0.75 | 1.28 |
| 4.95 | 2.24 | 1.48 | 0.04 | 0.68 | 0.76 | 0.90 |
| 5.05 | 1.30 | 1.47 | 0.10 | 0.52 | 1.02 | 0.73 |
| 5.15 | 0.69 | 1.21 | 0.25 | 0.79 | 1.47 | 0.70 |
| 5.25 | 0.47 | 0.79 | 0.67 | 1.34 | 1.90 | 0.75 |
| 5.35 | 0.12 | 0.48 | 1.22 | 2.05 | 2.25 | 0.84 |
| 5.45 | 0.05 | 0.33 | 2.00 | 2.56 | 2.23 | 1.11 |
| 5.55 | 0 | 0.41 | 2.73 | 2.81 | 1.98 | 1.31 |
| 5.65 | 0 | 0.72 | 3.52 | 2.47 | 1.58 | 1.34 |
| 5.75 | 0.01 | 1.26 | 3.71 | 1.75 | 1.15 | 1.26 |
| 5.85 | 0.03 | 1.73 | 3.51 | 0.99 | 0.75 | 1.00 |
| 5.95 | 0.03 | 1.91 | 2.88 | 0.46 | 0.43 | 0.71 |

At 1475 K:

| r (Å) | Sr–Sr | Sr–Nb | Sr–Pt | Nb–Nb | Nb–Pt | Pt–Pt |
| --- | --- | --- | --- | --- | --- | --- |
| 2.35 | 0 | 0 | 0 | 0.02 | 0.10 | 0 |
| 2.45 | 0 | 0 | 0 | 0.12 | 0.66 | 0 |
| 2.55 | 0 | 0 | 0.01 | 0.63 | 2.07 | 0.04 |
| 2.65 | 0 | 0 | 0.02 | 1.84 | 3.44 | 0.20 |
| 2.75 | 0.28 | 0 | 0.30 | 3.21 | 4.09 | 0.52 |
| 2.85 | 0.41 | 0 | 0.84 | 3.94 | 3.64 | 0.93 |
| 2.95 | 1.78 | 0 | 1.96 | 3.65 | 2.88 | 1.42 |
| 3.05 | 4.13 | 0.01 | 3.50 | 3.06 | 2.29 | 1.77 |
| 3.15 | 6.49 | 0.04 | 4.72 | 2.62 | 1.53 | 1.77 |
| 3.25 | 8.97 | 0.10 | 5.34 | 2.44 | 1.08 | 1.90 |
| 3.35 | 8.55 | 0.21 | 4.92 | 2.18 | 0.70 | 1.59 |
| 3.45 | 7.51 | 0.39 | 4.18 | 1.72 | 0.43 | 1.39 |
| 3.55 | 5.22 | 0.51 | 3.15 | 1.10 | 0.23 | 1.16 |
| 3.65 | 3.36 | 0.57 | 2.09 | 0.66 | 0.13 | 0.94 |
| 3.75 | 1.82 | 0.61 | 1.19 | 0.31 | 0.06 | 0.76 |
| 3.85 | 0.64 | 0.59 | 0.74 | 0.14 | 0.03 | 0.57 |
| 3.95 | 0.45 | 0.41 | 0.29 | 0.08 | 0.03 | 0.39 |
| 4.05 | 0.43 | 0.25 | 0.15 | 0.07 | 0.06 | 0.33 |
| 4.15 | 0.67 | 0.17 | 0.04 | 0.14 | 0.15 | 0.44 |
| 4.25 | 1.20 | 0.12 | 0.02 | 0.32 | 0.32 | 0.68 |
| 4.35 | 1.57 | 0.12 | 0.01 | 0.65 | 0.56 | 0.89 |
| 4.45 | 2.40 | 0.19 | 0 | 1.03 | 0.80 | 1.31 |
| 4.55 | 2.97 | 0.31 | 0 | 1.46 | 0.97 | 1.54 |
| 4.65 | 2.89 | 0.59 | 0 | 1.72 | 0.95 | 1.59 |
| 4.75 | 3.11 | 0.77 | 0.01 | 1.61 | 0.90 | 1.58 |
| 4.85 | 2.97 | 1.11 | 0.04 | 1.30 | 0.86 | 1.28 |
| 4.95 | 2.40 | 1.26 | 0.07 | 0.91 | 0.90 | 1.15 |
| 5.05 | 1.78 | 1.29 | 0.20 | 0.78 | 1.08 | 0.95 |
| 5.15 | 1.19 | 1.12 | 0.39 | 0.90 | 1.42 | 0.79 |
| 5.25 | 0.70 | 0.90 | 0.73 | 1.31 | 1.70 | 0.85 |
| 5.35 | 0.40 | 0.65 | 1.18 | 1.87 | 2.00 | 0.88 |
| 5.45 | 0.12 | 0.56 | 1.76 | 2.31 | 2.00 | 1.01 |
| 5.55 | 0.05 | 0.63 | 2.50 | 2.49 | 1.89 | 1.13 |
| 5.65 | 0.04 | 0.84 | 2.93 | 2.29 | 1.68 | 1.17 |
| 5.75 | 0.02 | 1.20 | 3.23 | 1.85 | 1.23 | 1.19 |
| 5.85 | 0.01 | 1.44 | 3.12 | 1.25 | 0.91 | 0.97 |
| 5.95 | 0.05 | 1.75 | 2.76 | 0.73 | 0.61 | 0.86 |

At 1875 K:

| r (Å) | Sr–Sr | Sr–Nb | Sr–Pt | Nb–Nb | Nb–Pt | Pt–Pt |
| --- | --- | --- | --- | --- | --- | --- |
| 2.25 | 0 | 0 | 0 | 0 | 0.02 | 0 |
| 2.35 | 0 | 0 | 0 | 0.05 | 0.18 | 0 |
| 2.45 | 0 | 0 | 0 | 0.26 | 0.93 | 0 |
| 2.55 | 0 | 0 | 0.03 | 0.86 | 2.11 | 0.09 |
| 2.65 | 0.03 | 0 | 0.19 | 1.88 | 3.20 | 0.38 |
| 2.75 | 0.16 | 0 | 0.60 | 2.94 | 3.64 | 0.64 |
| 2.85 | 0.62 | 0 | 1.34 | 3.45 | 3.54 | 1.07 |
| 2.95 | 2.07 | 0.01 | 2.26 | 3.46 | 2.89 | 1.39 |
| 3.05 | 3.17 | 0.03 | 3.58 | 3.14 | 2.23 | 1.49 |
| 3.15 | 6.25 | 0.08 | 4.20 | 2.74 | 1.63 | 1.54 |
| 3.25 | 7.69 | 0.14 | 4.71 | 2.30 | 1.13 | 1.59 |
| 3.35 | 7.46 | 0.28 | 4.18 | 2.02 | 0.75 | 1.38 |
| 3.45 | 7.02 | 0.39 | 3.82 | 1.63 | 0.51 | 1.30 |
| 3.55 | 5.70 | 0.53 | 2.88 | 1.19 | 0.29 | 1.18 |
| 3.65 | 3.99 | 0.58 | 2.13 | 0.81 | 0.20 | 1.02 |
| 3.75 | 2.64 | 0.52 | 1.46 | 0.50 | 0.12 | 0.83 |
| 3.85 | 1.38 | 0.43 | 1.00 | 0.30 | 0.09 | 0.72 |
| 3.95 | 1.05 | 0.38 | 0.55 | 0.21 | 0.08 | 0.56 |
| 4.05 | 0.83 | 0.30 | 0.42 | 0.19 | 0.12 | 0.54 |
| 4.15 | 0.95 | 0.25 | 0.22 | 0.25 | 0.23 | 0.57 |
| 4.25 | 1.33 | 0.18 | 0.10 | 0.39 | 0.35 | 0.85 |
| 4.35 | 1.64 | 0.19 | 0.03 | 0.67 | 0.49 | 0.92 |
| 4.45 | 1.90 | 0.27 | 0.03 | 0.96 | 0.67 | 1.14 |
| 4.55 | 2.22 | 0.41 | 0.03 | 1.24 | 0.83 | 1.34 |
| 4.65 | 2.74 | 0.60 | 0.02 | 1.43 | 0.92 | 1.38 |
| 4.75 | 2.68 | 0.77 | 0.03 | 1.44 | 0.92 | 1.34 |
| 4.85 | 2.43 | 0.90 | 0.08 | 1.30 | 0.96 | 1.34 |
| 4.95 | 2.28 | 1.08 | 0.15 | 1.13 | 1.05 | 1.18 |
| 5.05 | 1.98 | 1.12 | 0.28 | 1.06 | 1.18 | 1.06 |
| 5.15 | 1.30 | 1.00 | 0.54 | 1.11 | 1.34 | 0.97 |
| 5.25 | 0.92 | 0.96 | 0.77 | 1.38 | 1.53 | 0.90 |
| 5.35 | 0.70 | 0.80 | 1.21 | 1.67 | 1.71 | 0.93 |
| 5.45 | 0.42 | 0.78 | 1.67 | 1.97 | 1.78 | 1.06 |
| 5.55 | 0.28 | 0.81 | 2.16 | 2.07 | 1.72 | 1.04 |
| 5.65 | 0.21 | 0.96 | 2.52 | 2.05 | 1.57 | 1.17 |
| 5.75 | 0.12 | 1.20 | 2.72 | 1.80 | 1.34 | 1.11 |
| 5.85 | 0.07 | 1.24 | 2.67 | 1.43 | 1.06 | 0.98 |
| 5.95 | 0.07 | 1.38 | 2.60 | 1.01 | 0.79 | 0.85 |

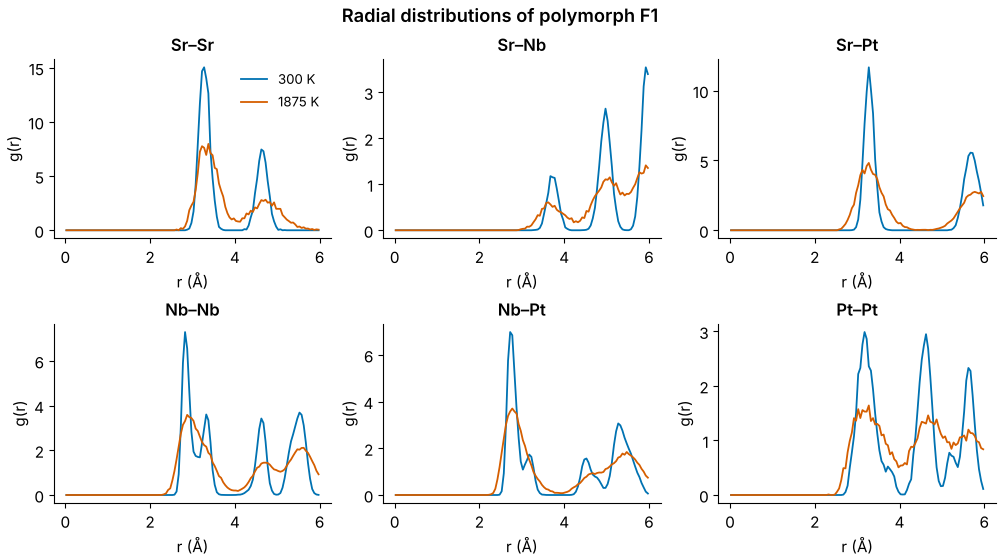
The radial distribution of each pair of elements in polymorph F1, at 300 and 1875 K.

The number of neighbours is the integral of 4πr²ρ g(r) out to the minimum after the first peak, on the finer steps. A peak under 0.8 doesn't count, and a pair is left out unless g(r), smoothed, then falls to under 1 and under 0.6 of the peak within the range gathered.

| T (K) | Pair | Peak (Å) | Height | Minimum (Å) | Of the second round the first | Of the first round the second |
| --- | --- | --- | --- | --- | --- | --- |
| 300 | Sr–Sr | 3.28 | 15.0 | 3.90 | 4.00 | 4.00 |
| 700 | Sr–Sr | 3.33 | 12.1 | 4.00 | 4.00 | 4.00 |
| 1100 | Sr–Sr | 3.33 | 10.4 | 4.05 | 4.01 | 4.01 |
| 1475 | Sr–Sr | 3.28 | 9.0 | 4.05 | 4.03 | 4.03 |
| 1875 | Sr–Sr | 3.38 | 8.0 | 4.10 | 4.09 | 4.09 |
| 300 | Sr–Nb | 3.68 | 1.2 | 4.30 | 2.00 | 0.40 |
| 700 | Sr–Nb | 3.73 | 0.9 | 4.35 | 2.00 | 0.40 |
| 1100 | Sr–Nb | 5.03 | 1.5 | 5.50 | 10.02 | 2.00 |
| 1475 | Sr–Nb | 5.03 | 1.3 | 5.50 | 10.00 | 2.00 |
| 300 | Sr–Pt | 3.28 | 11.7 | 3.95 | 8.00 | 2.67 |
| 700 | Sr–Pt | 3.28 | 7.8 | 4.20 | 8.00 | 2.67 |
| 1100 | Sr–Pt | 3.33 | 6.5 | 4.40 | 8.00 | 2.67 |
| 1475 | Sr–Pt | 3.23 | 5.4 | 4.55 | 8.00 | 2.67 |
| 1875 | Sr–Pt | 3.28 | 4.8 | 4.70 | 8.01 | 2.67 |
| 700 | Nb–Nb | 2.88 | 5.2 | 3.95 | 9.40 | 9.40 |
| 1100 | Nb–Nb | 2.88 | 4.4 | 4.00 | 9.41 | 9.41 |
| 1475 | Nb–Nb | 2.88 | 4.0 | 4.05 | 9.42 | 9.42 |
| 1875 | Nb–Nb | 2.88 | 3.6 | 4.05 | 9.42 | 9.42 |
| 300 | Nb–Pt | 2.73 | 7.0 | 3.80 | 4.20 | 7.00 |
| 700 | Nb–Pt | 2.78 | 5.4 | 3.85 | 4.20 | 7.00 |
| 1100 | Nb–Pt | 2.73 | 4.6 | 3.95 | 4.20 | 7.00 |
| 1475 | Nb–Pt | 2.78 | 4.1 | 3.95 | 4.20 | 7.00 |
| 1875 | Nb–Pt | 2.78 | 3.7 | 3.95 | 4.20 | 7.00 |
| 300 | Pt–Pt | 3.18 | 3.0 | 4.10 | 3.67 | 3.67 |
| 700 | Pt–Pt | 3.23 | 2.4 | 4.10 | 3.68 | 3.68 |
| 1100 | Pt–Pt | 3.08 | 2.0 | 4.05 | 3.67 | 3.67 |
| 1475 | Pt–Pt | 3.23 | 2.0 | 4.05 | 3.65 | 3.65 |
| 1875 | Pt–Pt | 3.28 | 1.6 | 4.05 | 3.61 | 3.61 |

## Vibrational spectra

Each element's spectrum is the power of the Fourier transform of its velocities, in overlapping windows of 4 ps, with the frequencies corrected for the time step. For comparison the 648 harmonic modes of the same box were found at 0 K by finite displacements, up to 7.6 THz, and none is imaginary beyond 0.3i THz. The difference between the two is from expansion and anharmonic motion.

The spectrum of Sr in 1/THz, smoothed by a Gaussian of σ = 0.15 THz, up to 8.6 THz and without the empty rows:

| THz | Harmonic | 300 K | 700 K | 1100 K | 1475 K | 1875 K |
| --- | --- | --- | --- | --- | --- | --- |
| 0.12 | 0.006 | 0.000 | 0.000 | 0.000 | 0.001 | 0.001 |
| 0.38 | 0.000 | 0.000 | 0.001 | 0.001 | 0.002 | 0.004 |
| 0.62 | 0.000 | 0.001 | 0.002 | 0.004 | 0.007 | 0.013 |
| 0.88 | 0.005 | 0.006 | 0.008 | 0.016 | 0.024 | 0.037 |
| 1.12 | 0.026 | 0.018 | 0.025 | 0.041 | 0.055 | 0.082 |
| 1.38 | 0.047 | 0.054 | 0.078 | 0.083 | 0.104 | 0.137 |
| 1.62 | 0.153 | 0.111 | 0.145 | 0.122 | 0.131 | 0.157 |
| 1.88 | 0.147 | 0.129 | 0.141 | 0.126 | 0.116 | 0.142 |
| 2.12 | 0.080 | 0.099 | 0.114 | 0.122 | 0.127 | 0.150 |
| 2.38 | 0.101 | 0.109 | 0.138 | 0.144 | 0.165 | 0.177 |
| 2.62 | 0.147 | 0.144 | 0.163 | 0.187 | 0.190 | 0.207 |
| 2.88 | 0.131 | 0.200 | 0.243 | 0.263 | 0.254 | 0.256 |
| 3.12 | 0.333 | 0.328 | 0.373 | 0.342 | 0.340 | 0.305 |
| 3.38 | 0.439 | 0.440 | 0.435 | 0.392 | 0.375 | 0.331 |
| 3.62 | 0.562 | 0.486 | 0.408 | 0.395 | 0.349 | 0.323 |
| 3.88 | 0.443 | 0.460 | 0.316 | 0.318 | 0.276 | 0.290 |
| 4.12 | 0.211 | 0.286 | 0.208 | 0.226 | 0.221 | 0.264 |
| 4.38 | 0.076 | 0.150 | 0.195 | 0.231 | 0.236 | 0.263 |
| 4.62 | 0.263 | 0.235 | 0.290 | 0.282 | 0.275 | 0.252 |
| 4.88 | 0.400 | 0.312 | 0.288 | 0.260 | 0.265 | 0.214 |
| 5.12 | 0.210 | 0.230 | 0.191 | 0.189 | 0.205 | 0.149 |
| 5.38 | 0.142 | 0.112 | 0.117 | 0.112 | 0.124 | 0.080 |
| 5.62 | 0.054 | 0.045 | 0.054 | 0.052 | 0.057 | 0.043 |
| 5.88 | 0.009 | 0.015 | 0.020 | 0.024 | 0.027 | 0.028 |
| 6.12 | 0.003 | 0.007 | 0.010 | 0.014 | 0.017 | 0.020 |
| 6.38 | 0.002 | 0.004 | 0.007 | 0.010 | 0.011 | 0.016 |
| 6.62 | 0.001 | 0.003 | 0.005 | 0.007 | 0.008 | 0.012 |
| 6.88 | 0.001 | 0.002 | 0.004 | 0.005 | 0.006 | 0.009 |
| 7.12 | 0.000 | 0.001 | 0.003 | 0.004 | 0.005 | 0.007 |
| 7.38 | 0.000 | 0.001 | 0.002 | 0.004 | 0.004 | 0.005 |
| 7.62 | 0.000 | 0.001 | 0.002 | 0.003 | 0.003 | 0.004 |
| 7.88 | 0.000 | 0.001 | 0.002 | 0.002 | 0.003 | 0.004 |
| 8.12 | 0.000 | 0.001 | 0.001 | 0.002 | 0.002 | 0.003 |
| 8.38 | 0.000 | 0.000 | 0.001 | 0.002 | 0.002 | 0.002 |
| 8.62 | 0.000 | 0.000 | 0.001 | 0.001 | 0.001 | 0.002 |

The spectrum of Nb in 1/THz, smoothed by a Gaussian of σ = 0.15 THz, up to 8.6 THz and without the empty rows:

| THz | Harmonic | 300 K | 700 K | 1100 K | 1475 K | 1875 K |
| --- | --- | --- | --- | --- | --- | --- |
| 0.12 | 0.007 | 0.000 | 0.000 | 0.000 | 0.000 | 0.001 |
| 0.38 | 0.000 | 0.000 | 0.000 | 0.001 | 0.002 | 0.003 |
| 0.62 | 0.000 | 0.002 | 0.002 | 0.005 | 0.006 | 0.011 |
| 0.88 | 0.008 | 0.010 | 0.008 | 0.016 | 0.020 | 0.028 |
| 1.12 | 0.026 | 0.018 | 0.020 | 0.030 | 0.038 | 0.049 |
| 1.38 | 0.029 | 0.032 | 0.036 | 0.044 | 0.054 | 0.066 |
| 1.62 | 0.047 | 0.052 | 0.052 | 0.056 | 0.065 | 0.077 |
| 1.88 | 0.052 | 0.057 | 0.058 | 0.064 | 0.070 | 0.082 |
| 2.12 | 0.045 | 0.051 | 0.057 | 0.062 | 0.067 | 0.080 |
| 2.38 | 0.046 | 0.046 | 0.051 | 0.056 | 0.064 | 0.081 |
| 2.62 | 0.042 | 0.040 | 0.042 | 0.053 | 0.069 | 0.099 |
| 2.88 | 0.032 | 0.035 | 0.042 | 0.063 | 0.092 | 0.130 |
| 3.12 | 0.031 | 0.043 | 0.063 | 0.090 | 0.121 | 0.157 |
| 3.38 | 0.058 | 0.073 | 0.093 | 0.118 | 0.144 | 0.186 |
| 3.62 | 0.077 | 0.092 | 0.121 | 0.142 | 0.174 | 0.217 |
| 3.88 | 0.087 | 0.116 | 0.162 | 0.179 | 0.218 | 0.227 |
| 4.12 | 0.134 | 0.183 | 0.224 | 0.226 | 0.249 | 0.225 |
| 4.38 | 0.225 | 0.250 | 0.268 | 0.262 | 0.258 | 0.229 |
| 4.62 | 0.245 | 0.288 | 0.274 | 0.265 | 0.255 | 0.238 |
| 4.88 | 0.301 | 0.299 | 0.267 | 0.261 | 0.247 | 0.240 |
| 5.12 | 0.296 | 0.278 | 0.272 | 0.268 | 0.244 | 0.234 |
| 5.38 | 0.273 | 0.264 | 0.280 | 0.263 | 0.240 | 0.228 |
| 5.62 | 0.292 | 0.261 | 0.260 | 0.241 | 0.232 | 0.228 |
| 5.88 | 0.264 | 0.242 | 0.228 | 0.228 | 0.234 | 0.224 |
| 6.12 | 0.233 | 0.216 | 0.218 | 0.245 | 0.237 | 0.193 |
| 6.38 | 0.206 | 0.214 | 0.238 | 0.257 | 0.208 | 0.136 |
| 6.62 | 0.231 | 0.239 | 0.251 | 0.205 | 0.139 | 0.084 |
| 6.88 | 0.270 | 0.249 | 0.196 | 0.116 | 0.074 | 0.054 |
| 7.12 | 0.248 | 0.190 | 0.101 | 0.055 | 0.041 | 0.037 |
| 7.38 | 0.144 | 0.093 | 0.040 | 0.029 | 0.027 | 0.027 |
| 7.62 | 0.041 | 0.031 | 0.018 | 0.019 | 0.019 | 0.021 |
| 7.88 | 0.004 | 0.009 | 0.011 | 0.014 | 0.015 | 0.017 |
| 8.12 | 0.000 | 0.005 | 0.008 | 0.011 | 0.012 | 0.013 |
| 8.38 | 0.000 | 0.003 | 0.006 | 0.009 | 0.010 | 0.011 |
| 8.62 | 0.000 | 0.003 | 0.005 | 0.007 | 0.008 | 0.009 |

The spectrum of Pt in 1/THz, smoothed by a Gaussian of σ = 0.15 THz, up to 8.6 THz and without the empty rows:

| THz | Harmonic | 300 K | 700 K | 1100 K | 1475 K | 1875 K |
| --- | --- | --- | --- | --- | --- | --- |
| 0.12 | 0.014 | 0.000 | 0.001 | 0.002 | 0.002 | 0.003 |
| 0.38 | 0.001 | 0.001 | 0.002 | 0.007 | 0.007 | 0.011 |
| 0.62 | 0.001 | 0.008 | 0.009 | 0.021 | 0.025 | 0.041 |
| 0.88 | 0.031 | 0.036 | 0.035 | 0.062 | 0.076 | 0.105 |
| 1.12 | 0.109 | 0.083 | 0.094 | 0.133 | 0.164 | 0.202 |
| 1.38 | 0.156 | 0.184 | 0.201 | 0.218 | 0.262 | 0.302 |
| 1.62 | 0.309 | 0.330 | 0.323 | 0.318 | 0.360 | 0.391 |
| 1.88 | 0.351 | 0.396 | 0.406 | 0.421 | 0.456 | 0.467 |
| 2.12 | 0.370 | 0.422 | 0.488 | 0.513 | 0.520 | 0.484 |
| 2.38 | 0.505 | 0.505 | 0.562 | 0.558 | 0.511 | 0.435 |
| 2.62 | 0.625 | 0.545 | 0.516 | 0.478 | 0.404 | 0.336 |
| 2.88 | 0.474 | 0.420 | 0.349 | 0.298 | 0.253 | 0.222 |
| 3.12 | 0.261 | 0.232 | 0.192 | 0.159 | 0.147 | 0.147 |
| 3.38 | 0.134 | 0.131 | 0.112 | 0.103 | 0.104 | 0.112 |
| 3.62 | 0.086 | 0.086 | 0.084 | 0.083 | 0.088 | 0.095 |
| 3.88 | 0.060 | 0.067 | 0.075 | 0.074 | 0.079 | 0.083 |
| 4.12 | 0.052 | 0.067 | 0.071 | 0.070 | 0.073 | 0.075 |
| 4.38 | 0.058 | 0.069 | 0.067 | 0.069 | 0.068 | 0.068 |
| 4.62 | 0.057 | 0.070 | 0.063 | 0.063 | 0.063 | 0.064 |
| 4.88 | 0.060 | 0.064 | 0.058 | 0.057 | 0.057 | 0.060 |
| 5.12 | 0.053 | 0.054 | 0.053 | 0.054 | 0.050 | 0.054 |
| 5.38 | 0.044 | 0.045 | 0.051 | 0.050 | 0.044 | 0.045 |
| 5.62 | 0.044 | 0.040 | 0.044 | 0.041 | 0.037 | 0.037 |
| 5.88 | 0.035 | 0.035 | 0.034 | 0.032 | 0.030 | 0.031 |
| 6.12 | 0.031 | 0.028 | 0.025 | 0.025 | 0.025 | 0.025 |
| 6.38 | 0.021 | 0.021 | 0.020 | 0.021 | 0.020 | 0.019 |
| 6.62 | 0.016 | 0.016 | 0.017 | 0.016 | 0.014 | 0.014 |
| 6.88 | 0.013 | 0.013 | 0.013 | 0.010 | 0.010 | 0.010 |
| 7.12 | 0.009 | 0.010 | 0.008 | 0.007 | 0.007 | 0.008 |
| 7.38 | 0.005 | 0.006 | 0.004 | 0.005 | 0.006 | 0.007 |
| 7.62 | 0.002 | 0.003 | 0.003 | 0.004 | 0.004 | 0.006 |
| 7.88 | 0.000 | 0.001 | 0.002 | 0.003 | 0.004 | 0.005 |
| 8.12 | 0.000 | 0.001 | 0.002 | 0.003 | 0.003 | 0.004 |
| 8.38 | 0.000 | 0.001 | 0.001 | 0.002 | 0.003 | 0.003 |
| 8.62 | 0.000 | 0.001 | 0.001 | 0.002 | 0.002 | 0.003 |

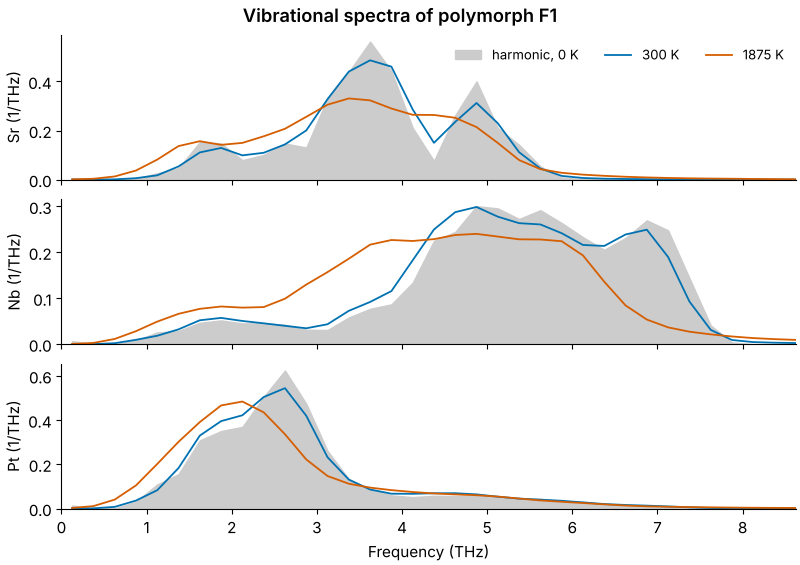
Each element's vibrational spectrum in polymorph F1, from its velocities at 300 and 1875 K, over the harmonic spectrum of the same box at 0 K (grey). Each curve has an area of 1.

Each element's mean frequency is the first moment of its spectrum before smoothing, from 0.2 THz to a quarter above the highest harmonic mode. Broad tails count in it, so it can rise while the peaks fall. The table has it in THz, with the error from the scatter between parts of the run, and its change from the harmonic one.

| Element | Harmonic | 300 K | 700 K | 1100 K | 1475 K | 1875 K |
| --- | --- | --- | --- | --- | --- | --- |
| Sr | 3.67 | 3.69 ± 0.02 (+0.4%) | 3.61 ± 0.04 (−1.6%) | 3.62 ± 0.05 (−1.5%) | 3.60 ± 0.03 (−1.9%) | 3.48 ± 0.01 (−5.3%) |
| Nb | 5.29 | 5.19 ± 0.04 (−2.0%) | 5.03 ± 0.03 (−4.9%) | 4.87 ± 0.01 (−8.0%) | 4.68 ± 0.01 (−11.6%) | 4.46 ± 0.02 (−15.8%) |
| Pt | 2.74 | 2.75 ± 0.02 (+0.5%) | 2.72 ± 0.01 (−0.8%) | 2.66 ± 0.01 (−2.8%) | 2.60 ± 0.01 (−4.8%) | 2.57 ± 0.01 (−5.9%) |
